# Photoelasticity: K3Na7Li8Si6O3F36, polymorph F1

The nominal charges in K3Na7Li8Si6O3F36 are K +1, Na +1, Li +1, Si +4, O -2 and F -1.

## Ordering F1-1 (P1)

It stands for 87% of the polymorph at 300 K. Its modes are its own, so what follows isn't averaged with other orderings.

The modes are from r²SCAN+rVV10, and the response to a field from r²SCAN, in our DFT code.

A strain changes the refractive indices. The photoelastic tensor p is the slope of the inverse of ε∞ against the strain.

The relaxed cell was strained in each of the six ways, in both senses, with the atoms held at their fractional places. The stress in GPa, positive in tension, and the forces in eV/Å are from r²SCAN+rVV10 on a mesh of 4×3×3 k-points. ε∞ is from r²SCAN on a mesh of 3×2×2. Shears are engineering strains, and tensors are listed as xx, yy, zz, yz, xz and xy. Our DFT code returned:

```
strain xx +1%
stress 1.8714 0.5399 0.5677 0.0102 -0.0064 0.0084
ε∞ 1.878008 1.872712 1.874017 -0.002134 0.000779 0.004652
Li1 0.00952 0.02769 -0.00701
Li2 0.01231 -0.00212 -0.00377
Li3 -0.00868 -0.00199 0.01497
Li4 -0.03319 0.00210 0.02849
Li5 -0.03152 0.00324 0.00138
Li6 -0.00253 0.02048 0.00479
Li7 0.00299 -0.00649 0.01721
Li8 0.03712 0.00742 -0.00647
O1 -0.01528 -0.04020 -0.04254
O2 -0.04577 -0.00635 0.04725
O3 0.07333 -0.02605 0.03144
F1 0.18558 0.02765 0.04173
F2 0.19652 0.04768 -0.01922
F3 -0.20141 0.05553 -0.02917
F4 -0.05794 -0.06655 0.01086
F5 -0.15359 -0.01981 0.04565
F6 -0.21641 -0.01204 -0.04746
F7 -0.07000 0.05127 0.02350
F8 0.07069 0.00308 0.06950
F9 -0.04289 -0.03720 -0.04177
F10 0.14309 -0.05141 -0.06730
F11 0.18064 -0.03028 -0.04656
F12 -0.03801 -0.05801 0.00683
F13 0.10658 -0.01323 0.06049
F14 -0.17938 -0.00756 -0.06684
F15 -0.17775 -0.03911 0.06857
F16 -0.13747 0.04571 0.07579
F17 0.02753 -0.03390 0.04533
F18 0.07821 0.05759 -0.01365
F19 -0.02220 0.00315 -0.02682
F20 0.02745 -0.01059 0.01301
F21 0.01031 -0.02258 -0.01566
F22 -0.01368 0.00123 -0.02569
F23 0.05153 0.00094 -0.02641
F24 0.00533 -0.00761 0.00371
F25 0.08921 0.02327 -0.04495
F26 -0.09071 0.01847 -0.05495
F27 0.14264 -0.01969 0.04773
F28 0.24332 -0.03808 -0.01532
F29 -0.02140 0.03876 -0.03327
F30 0.07260 -0.02677 -0.05112
F31 -0.04829 -0.00268 -0.06593
F32 0.03180 0.02813 0.04994
F33 0.05711 -0.06294 -0.00903
F34 0.03661 0.05237 -0.03492
F35 -0.15248 0.03887 0.05857
F36 -0.10246 0.05611 0.02814
Na1 0.04343 -0.00324 0.02124
Na2 -0.02299 0.00001 0.02334
Na3 0.01344 -0.01558 0.02220
Na4 -0.01696 -0.00142 -0.01072
Na5 -0.04132 -0.00639 -0.01579
Na6 -0.01574 -0.01177 0.01523
Na7 -0.00582 0.00434 -0.00493
Si1 0.04343 0.04794 0.01766
Si2 -0.08270 -0.03067 -0.06615
Si3 -0.03557 0.01972 -0.02725
Si4 0.08612 0.03621 -0.00172
Si5 -0.06852 -0.01287 0.04317
Si6 0.09617 0.00452 -0.01460
K1 -0.00881 0.02166 -0.00222
K2 -0.02053 0.00273 -0.00269
K3 0.00727 -0.02270 0.00415

strain xx -1%
stress -1.9769 -0.5649 -0.5970 -0.0111 0.0094 -0.0070
ε∞ 1.878042 1.880170 1.881195 -0.002231 0.000803 0.004314
Li1 -0.01283 -0.02508 0.00670
Li2 -0.01817 0.00146 0.00282
Li3 0.00994 0.00431 -0.01636
Li4 0.03822 -0.00341 -0.02922
Li5 0.03966 -0.00130 -0.00031
Li6 0.00207 -0.02020 -0.00485
Li7 -0.00282 0.00614 -0.01884
Li8 -0.03977 -0.00974 0.00490
O1 0.01601 0.04448 0.04621
O2 0.05593 0.00388 -0.05327
O3 -0.08283 0.02856 -0.03624
F1 -0.19554 -0.03132 -0.04269
F2 -0.20766 -0.05241 0.02191
F3 0.21361 -0.06119 0.03138
F4 0.05835 0.06751 -0.01264
F5 0.15822 0.02253 -0.04855
F6 0.23183 0.01268 0.05304
F7 0.07195 -0.05020 -0.02225
F8 -0.07188 -0.00164 -0.06891
F9 0.04390 0.03740 0.04116
F10 -0.14721 0.05238 0.06925
F11 -0.18926 0.03162 0.05137
F12 0.03668 0.05926 -0.00376
F13 -0.10851 0.01320 -0.06260
F14 0.18748 0.00815 0.07247
F15 0.18724 0.04036 -0.07439
F16 0.14231 -0.04784 -0.07687
F17 -0.02681 0.02947 -0.04619
F18 -0.07950 -0.05809 0.01423
F19 0.02064 -0.00236 0.03050
F20 -0.02614 0.00804 -0.01433
F21 -0.00970 0.02152 0.01603
F22 0.01713 0.00012 0.02503
F23 -0.05334 -0.00003 0.03173
F24 -0.01180 0.00761 -0.00623
F25 -0.09256 -0.02230 0.04735
F26 0.09155 -0.01749 0.05857
F27 -0.14878 0.01912 -0.04771
F28 -0.26173 0.04433 0.01809
F29 0.02184 -0.03934 0.03298
F30 -0.07127 0.02925 0.05434
F31 0.04776 0.00074 0.06671
F32 -0.03325 -0.02868 -0.05171
F33 -0.05787 0.06117 0.00968
F34 -0.03863 -0.05276 0.03789
F35 0.15726 -0.04025 -0.05989
F36 0.10447 -0.05566 -0.02858
Na1 -0.05129 0.00203 -0.02502
Na2 0.02740 -0.00138 -0.02413
Na3 -0.01469 0.01657 -0.02244
Na4 0.01937 0.00060 0.01041
Na5 0.04698 0.00790 0.01560
Na6 0.01756 0.01074 -0.01682
Na7 0.00751 -0.00429 0.00561
Si1 -0.04055 -0.04583 -0.02256
Si2 0.09036 0.03207 0.06748
Si3 0.03990 -0.02424 0.03262
Si4 -0.09045 -0.04213 0.00159
Si5 0.06743 0.01561 -0.05291
Si6 -0.10941 -0.00323 0.01669
K1 0.00860 -0.02160 0.00222
K2 0.02303 -0.00052 -0.00018
K3 -0.00814 0.02362 -0.00611

strain yy +1%
stress 0.5408 1.8005 0.5684 -0.0031 -0.0057 0.0224
ε∞ 1.874336 1.876373 1.873789 -0.002133 0.000740 0.004622
Li1 -0.00887 0.02077 -0.01350
Li2 -0.01550 0.00968 -0.00818
Li3 -0.00723 -0.00108 0.02030
Li4 0.02481 0.00301 0.01536
Li5 0.02917 0.02421 -0.00805
Li6 0.01088 -0.00723 0.00145
Li7 -0.01235 0.00397 -0.00035
Li8 -0.00243 0.00760 -0.02746
O1 -0.04267 -0.08801 -0.01282
O2 0.00268 -0.01628 0.01763
O3 -0.02671 -0.06427 -0.01472
F1 0.06285 0.07389 0.04123
F2 0.05481 0.14253 -0.00451
F3 -0.06788 0.13113 -0.02801
F4 -0.00769 -0.26816 0.02137
F5 -0.05614 -0.07028 0.03554
F6 -0.05569 -0.01384 -0.03214
F7 -0.02407 0.22780 0.02184
F8 0.01636 0.02419 0.06117
F9 -0.02538 -0.14250 -0.06370
F10 0.04956 -0.17975 -0.05736
F11 0.05127 -0.09646 -0.03409
F12 -0.03010 -0.21867 0.04310
F13 0.03045 -0.04031 0.05052
F14 -0.04932 0.00461 -0.04533
F15 -0.04998 -0.12468 0.05730
F16 -0.04658 0.08441 0.05338
F17 0.01960 -0.18409 0.05287
F18 0.04677 0.22889 -0.03705
F19 -0.01576 0.01480 0.01367
F20 0.02806 -0.03797 -0.00437
F21 0.00455 -0.03264 0.00417
F22 -0.01115 0.02395 -0.01914
F23 0.01138 0.00829 0.02635
F24 -0.01941 -0.01303 -0.01582
F25 0.03849 0.11693 -0.04296
F26 -0.01661 0.06725 -0.06149
F27 0.02778 -0.02974 0.03419
F28 0.04677 -0.03784 -0.01827
F29 -0.01050 0.20176 -0.06835
F30 0.03068 -0.08302 -0.04710
F31 -0.01033 -0.00716 -0.04368
F32 -0.01445 0.14771 0.07339
F33 0.03133 -0.31639 -0.02179
F34 0.01795 0.20509 -0.04661
F35 -0.04656 0.11456 0.05509
F36 -0.03672 0.18312 0.05002
Na1 -0.00520 0.01733 -0.02345
Na2 0.01567 0.00386 -0.04296
Na3 -0.00055 -0.02810 -0.00083
Na4 0.00413 -0.02439 0.00832
Na5 0.01616 0.02679 0.00956
Na6 -0.01680 0.00590 -0.00380
Na7 0.00527 0.00037 -0.01443
Si1 -0.00541 -0.03537 0.01928
Si2 0.04658 0.01427 0.01686
Si3 -0.00321 0.00101 -0.00917
Si4 0.01895 0.00534 -0.00282
Si5 0.01054 0.05779 0.03429
Si6 -0.01463 -0.04828 0.03383
K1 -0.01211 0.01255 -0.01703
K2 0.00186 -0.00011 0.01752
K3 0.01246 -0.00570 0.00172

strain yy -1%
stress -0.5640 -1.9107 -0.5941 0.0070 0.0086 -0.0237
ε∞ 1.881648 1.876524 1.881408 -0.002237 0.000844 0.004353
Li1 0.00793 -0.01715 0.01440
Li2 0.01662 -0.01307 0.00710
Li3 0.00683 0.00462 -0.02345
Li4 -0.02795 -0.00479 -0.01511
Li5 -0.03055 -0.02109 0.00866
Li6 -0.01515 0.01025 -0.00053
Li7 0.01394 -0.00265 0.00114
Li8 0.00484 -0.00792 0.02792
O1 0.04617 0.09100 0.01304
O2 -0.00701 0.01243 -0.01681
O3 0.02984 0.06531 0.01806
F1 -0.06566 -0.07229 -0.04047
F2 -0.05815 -0.14914 0.00468
F3 0.07154 -0.13468 0.02797
F4 0.01236 0.29144 -0.02507
F5 0.05810 0.07377 -0.03467
F6 0.05449 0.01330 0.03116
F7 0.02872 -0.24497 -0.02369
F8 -0.01673 -0.02408 -0.06096
F9 0.02792 0.14633 0.06776
F10 -0.05274 0.18777 0.06043
F11 -0.05186 0.09848 0.03447
F12 0.03243 0.23776 -0.04827
F13 -0.02913 0.03936 -0.05037
F14 0.04998 -0.00493 0.04534
F15 0.05332 0.12790 -0.06104
F16 0.04814 -0.08691 -0.05233
F17 -0.02093 0.19198 -0.05829
F18 -0.05202 -0.24824 0.04105
F19 0.01347 -0.01369 -0.01339
F20 -0.02789 0.03684 0.00440
F21 -0.00388 0.02918 -0.00571
F22 0.01236 -0.02590 0.01910
F23 -0.01012 -0.00455 -0.02656
F24 0.02093 0.01217 0.01601
F25 -0.04257 -0.11972 0.04374
F26 0.01743 -0.06422 0.06342
F27 -0.02840 0.02970 -0.03234
F28 -0.04654 0.03902 0.01721
F29 0.01098 -0.21670 0.07616
F30 -0.03253 0.08749 0.04900
F31 0.01025 0.00602 0.04185
F32 0.01469 -0.15409 -0.08018
F33 -0.03623 0.34312 0.02739
F34 -0.01748 -0.21987 0.05583
F35 0.04862 -0.11807 -0.05384
F36 0.03970 -0.19194 -0.05497
Na1 0.00506 -0.02280 0.02266
Na2 -0.01692 -0.00577 0.04595
Na3 0.00167 0.03142 0.00241
Na4 -0.00553 0.02580 -0.00910
Na5 -0.01744 -0.02958 -0.01169
Na6 0.01819 -0.00840 0.00273
Na7 -0.00521 0.00049 0.01632
Si1 0.00687 0.04546 -0.02432
Si2 -0.04877 -0.02038 -0.02243
Si3 0.00614 -0.00278 0.01385
Si4 -0.02035 -0.00517 0.00351
Si5 -0.01285 -0.06664 -0.04030
Si6 0.01348 0.04737 -0.03381
K1 0.01212 -0.01192 0.01850
K2 -0.00184 0.00349 -0.01955
K3 -0.01283 0.00479 -0.00396

strain zz +1%
stress 0.5699 0.5674 1.7296 0.0288 0.0149 -0.0110
ε∞ 1.874383 1.872647 1.877108 -0.002205 0.000860 0.004407
Li1 0.00164 0.00774 0.01543
Li2 -0.01077 -0.01854 -0.02107
Li3 0.00909 0.01151 -0.02784
Li4 -0.00873 -0.02982 -0.03597
Li5 0.02112 0.02501 0.00953
Li6 -0.00981 0.00846 -0.01174
Li7 0.01454 -0.00320 0.00700
Li8 -0.01795 -0.01861 0.01293
O1 0.04051 0.00708 -0.10029
O2 0.00679 -0.01727 0.10163
O3 0.01897 -0.02581 0.00894
F1 0.06544 0.04095 0.11586
F2 0.04751 0.02621 -0.02905
F3 -0.06533 0.03936 -0.07925
F4 -0.02030 -0.06580 0.03937
F5 -0.05502 -0.02213 0.13567
F6 -0.06322 -0.00967 -0.11787
F7 -0.02304 0.07173 0.03353
F8 0.05495 0.00798 0.28165
F9 -0.02004 -0.05674 -0.16794
F10 0.05421 -0.05909 -0.10563
F11 0.06269 -0.03297 -0.14418
F12 -0.02207 -0.05487 0.09482
F13 0.04515 -0.02053 0.17962
F14 -0.07548 0.00034 -0.19166
F15 -0.05682 -0.04822 0.13189
F16 -0.05837 0.04729 0.18680
F17 0.03373 -0.05362 0.10494
F18 0.02262 0.05251 -0.03288
F19 -0.00521 0.00024 0.01737
F20 -0.00791 -0.00387 -0.02156
F21 -0.00843 -0.00411 -0.04177
F22 0.01371 0.01333 0.00243
F23 0.01320 0.03053 0.03211
F24 -0.03010 -0.01929 0.00378
F25 0.03683 0.04315 -0.13960
F26 -0.02517 0.04631 -0.15692
F27 0.04996 -0.00962 0.19818
F28 0.07807 -0.03359 -0.05505
F29 -0.01804 0.06062 -0.13419
F30 0.03436 -0.03903 -0.15258
F31 -0.00674 -0.00836 -0.18852
F32 0.01728 0.06238 0.16636
F33 0.01962 -0.06535 -0.05160
F34 -0.00131 0.05456 -0.05080
F35 -0.06085 0.05195 0.16790
F36 -0.03162 0.05756 0.11980
Na1 -0.03676 -0.01194 -0.00031
Na2 0.01675 -0.00383 0.01317
Na3 0.00512 -0.00180 0.01529
Na4 0.00884 0.02034 0.00888
Na5 0.02328 -0.01220 -0.03997
Na6 -0.00103 0.01055 0.01140
Na7 -0.01188 0.00136 -0.00350
Si1 0.01347 -0.00008 -0.01209
Si2 0.01946 -0.01905 -0.04708
Si3 0.03021 0.00293 0.01543
Si4 -0.03916 -0.01985 -0.02292
Si5 -0.00330 -0.03656 -0.03049
Si6 -0.06299 0.01964 -0.06694
K1 0.00589 -0.00373 0.01062
K2 -0.01817 -0.00138 0.01767
K3 -0.00957 0.00890 0.02122

strain zz -1%
stress -0.5947 -0.5951 -1.8264 -0.0340 -0.0174 0.0129
ε∞ 1.881606 1.880229 1.878116 -0.002160 0.000728 0.004569
Li1 -0.00193 -0.00282 -0.01799
Li2 0.01136 0.02077 0.02117
Li3 -0.00979 -0.00950 0.03364
Li4 0.00982 0.03113 0.04269
Li5 -0.02212 -0.02498 -0.01103
Li6 0.00885 -0.00598 0.01526
Li7 -0.01574 0.00262 -0.00506
Li8 0.02188 0.01956 -0.01749
O1 -0.04504 -0.00948 0.10629
O2 -0.00894 0.01489 -0.10203
O3 -0.01919 0.02494 -0.00858
F1 -0.06669 -0.04226 -0.11756
F2 -0.04638 -0.02484 0.03066
F3 0.06613 -0.03935 0.07971
F4 0.02047 0.06759 -0.04249
F5 0.05717 0.02542 -0.14127
F6 0.06585 0.01097 0.12130
F7 0.02323 -0.07116 -0.02950
F8 -0.06126 -0.00975 -0.30606
F9 0.02127 0.06282 0.17737
F10 -0.05524 0.06189 0.10801
F11 -0.06649 0.03349 0.15030
F12 0.02308 0.05739 -0.09517
F13 -0.05102 0.02331 -0.19304
F14 0.08030 -0.00181 0.20367
F15 0.06058 0.05012 -0.13755
F16 0.06231 -0.04970 -0.19266
F17 -0.03560 0.05633 -0.10704
F18 -0.02160 -0.05282 0.03280
F19 0.00104 0.00077 -0.01781
F20 0.01269 -0.00012 0.02057
F21 0.01177 0.00070 0.04444
F22 -0.01464 -0.01482 -0.00568
F23 -0.01214 -0.03128 -0.03232
F24 0.03173 0.02021 -0.00711
F25 -0.04185 -0.04542 0.14553
F26 0.02900 -0.05047 0.16618
F27 -0.05639 0.00944 -0.21076
F28 -0.07933 0.03536 0.05590
F29 0.01813 -0.06450 0.13786
F30 -0.03842 0.04332 0.16021
F31 0.00784 0.01128 0.20791
F32 -0.01912 -0.06824 -0.17531
F33 -0.01987 0.06283 0.05393
F34 0.00134 -0.05774 0.04924
F35 0.06619 -0.05590 -0.17325
F36 0.03121 -0.05816 -0.12477
Na1 0.03945 0.01174 -0.00160
Na2 -0.01881 0.00304 -0.01291
Na3 -0.00541 0.00160 -0.01431
Na4 -0.01015 -0.02336 -0.01151
Na5 -0.02571 0.01368 0.04377
Na6 0.00096 -0.01221 -0.01235
Na7 0.01242 -0.00165 0.00278
Si1 -0.01279 0.00478 0.01457
Si2 -0.02130 0.01893 0.04098
Si3 -0.02889 -0.00656 -0.01436
Si4 0.04231 0.01811 0.02559
Si5 0.00306 0.03851 0.03010
Si6 0.06502 -0.02120 0.07316
K1 -0.00572 0.00514 -0.01243
K2 0.02028 0.00386 -0.02099
K3 0.01066 -0.01050 -0.02359

strain yz +2%
stress 0.0103 -0.0442 0.0289 1.2927 -0.0054 -0.0164
ε∞ 1.878229 1.876578 1.877719 0.001235 0.000684 0.004436
Li1 0.04682 -0.01631 0.01958
Li2 -0.00681 -0.01235 -0.04497
Li3 0.03424 0.07277 0.00414
Li4 -0.00908 0.03596 -0.05908
Li5 -0.01634 -0.01244 0.04989
Li6 -0.04726 -0.00149 0.00415
Li7 -0.06369 -0.00376 -0.00579
Li8 -0.00045 -0.07402 -0.02219
O1 -0.02776 -0.05798 -0.02219
O2 -0.06323 0.07836 -0.03507
O3 -0.03397 -0.03395 -0.07234
F1 -0.01110 0.08605 0.07762
F2 0.00227 -0.01202 0.06489
F3 0.02045 -0.06158 0.08484
F4 0.01212 0.03827 -0.14732
F5 -0.00138 0.09455 -0.05963
F6 0.01256 -0.08110 -0.00484
F7 -0.01519 0.06361 0.16787
F8 0.01004 0.14683 0.03343
F9 -0.01517 -0.12784 -0.12111
F10 0.03600 -0.11089 -0.14030
F11 0.05171 -0.09336 -0.07406
F12 0.00862 0.11187 -0.13701
F13 -0.00448 0.12032 -0.04437
F14 0.00949 -0.11295 0.00417
F15 0.04961 0.13898 -0.11570
F16 -0.03968 0.13187 0.10011
F17 0.00368 0.11473 -0.15387
F18 -0.03146 -0.07474 0.12988
F19 0.05694 0.04095 0.00600
F20 -0.05302 -0.02714 -0.00322
F21 0.04617 0.00481 -0.01216
F22 0.03694 -0.04792 0.03082
F23 0.01623 0.05797 0.05431
F24 0.01143 -0.03536 -0.03540
F25 -0.00988 -0.09779 0.09447
F26 -0.00658 -0.13587 0.10133
F27 -0.00645 0.09488 -0.03332
F28 0.00026 -0.04618 -0.05613
F29 0.00600 -0.16879 0.15951
F30 0.00661 -0.09928 -0.05846
F31 -0.00792 -0.10728 -0.03346
F32 0.00207 0.15988 0.11767
F33 0.01551 -0.05512 -0.13286
F34 0.00572 -0.14864 0.16313
F35 -0.04560 0.12084 0.10655
F36 -0.01468 0.10985 0.13341
Na1 -0.02317 -0.04708 -0.03708
Na2 0.00779 -0.07313 -0.00336
Na3 -0.01496 -0.01717 -0.01620
Na4 -0.02455 0.00657 0.05340
Na5 0.01438 0.01362 -0.01857
Na6 0.00589 0.00108 0.02593
Na7 0.01653 -0.03689 0.00991
Si1 0.07394 0.10214 0.03838
Si2 0.01586 0.01441 -0.10017
Si3 -0.02457 -0.05841 0.05930
Si4 -0.04054 -0.03017 0.01382
Si5 0.04974 0.07870 -0.10362
Si6 -0.00692 0.06082 -0.01122
K1 -0.01816 -0.02288 -0.01764
K2 -0.01459 0.03513 0.00660
K3 0.01287 0.00604 0.01758

strain yz -2%
stress -0.0322 -0.0237 -0.0967 -1.2909 0.0086 0.0161
ε∞ 1.877840 1.876397 1.877599 -0.005600 0.000897 0.004534
Li1 -0.04748 0.01893 -0.01714
Li2 0.00899 0.01559 0.04427
Li3 -0.03555 -0.06878 -0.00583
Li4 0.00840 -0.03260 0.06202
Li5 0.01306 0.01006 -0.04848
Li6 0.04517 0.00311 -0.00134
Li7 0.06318 0.00491 0.00847
Li8 0.00439 0.07659 0.02446
O1 0.02437 0.05980 0.02012
O2 0.05686 -0.07358 0.03177
O3 0.03819 0.03823 0.07782
F1 0.00870 -0.09163 -0.08483
F2 -0.00252 0.01000 -0.06000
F3 -0.01765 0.05481 -0.08195
F4 -0.00859 -0.03326 0.14341
F5 0.00622 -0.09152 0.06029
F6 -0.01227 0.07598 0.00994
F7 0.01757 -0.07065 -0.17055
F8 -0.01028 -0.14535 -0.04020
F9 0.01770 0.14267 0.13641
F10 -0.04351 0.12125 0.14654
F11 -0.05542 0.09721 0.08147
F12 -0.00858 -0.10161 0.12640
F13 0.00460 -0.11585 0.03757
F14 -0.00796 0.11605 0.00004
F15 -0.04393 -0.12897 0.10493
F16 0.04448 -0.13303 -0.10555
F17 -0.00738 -0.10203 0.14114
F18 0.02873 0.06892 -0.12753
F19 -0.05716 -0.04056 -0.00873
F20 0.05359 0.02533 0.00464
F21 -0.04477 -0.00587 0.01158
F22 -0.03676 0.04374 -0.03270
F23 -0.01507 -0.06226 -0.05875
F24 -0.00730 0.03839 0.03340
F25 0.00460 0.08785 -0.08658
F26 0.00817 0.12732 -0.09085
F27 0.00415 -0.09687 0.03239
F28 0.00042 0.04299 0.05671
F29 -0.00460 0.15265 -0.14378
F30 -0.01111 0.10470 0.06890
F31 0.00570 0.10838 0.03824
F32 -0.00619 -0.17726 -0.13412
F33 -0.01632 0.05940 0.13800
F34 -0.00519 0.13188 -0.14604
F35 0.04968 -0.12919 -0.11609
F36 0.02001 -0.11873 -0.14002
Na1 0.02495 0.04797 0.04140
Na2 -0.00862 0.07195 0.00770
Na3 0.01438 0.01633 0.01605
Na4 0.02355 -0.01084 -0.05635
Na5 -0.01696 -0.01442 0.01734
Na6 -0.00241 -0.00195 -0.02553
Na7 -0.01530 0.03941 -0.00837
Si1 -0.07434 -0.09479 -0.04008
Si2 -0.01897 -0.01264 0.09039
Si3 0.02733 0.06034 -0.05614
Si4 0.04154 0.03405 -0.01853
Si5 -0.05203 -0.07536 0.09807
Si6 0.00529 -0.05976 0.00959
K1 0.01752 0.02277 0.01885
K2 0.01604 -0.03355 -0.01239
K3 -0.01347 -0.00669 -0.02187

strain xz +2%
stress -0.0536 -0.0279 -0.0039 -0.0087 1.3392 0.0257
ε∞ 1.878094 1.876378 1.877759 -0.002320 0.004448 0.004671
Li1 0.01488 0.04715 -0.00206
Li2 -0.01387 -0.01230 -0.03160
Li3 0.02083 0.03547 0.00673
Li4 0.05418 -0.02337 -0.03249
Li5 0.00230 -0.00519 0.04686
Li6 0.00622 -0.04095 -0.00586
Li7 0.03262 -0.07086 0.03001
Li8 -0.03199 0.00150 -0.04948
O1 -0.15229 -0.03569 0.08599
O2 0.16987 -0.05609 -0.00085
O3 0.06232 -0.01924 0.04158
F1 0.07773 -0.01058 0.13656
F2 -0.03606 0.01212 0.11381
F3 -0.06664 0.01275 -0.14635
F4 0.02765 0.02291 -0.05207
F5 0.09806 -0.00246 -0.13098
F6 -0.09062 0.01151 -0.14420
F7 0.05403 -0.02616 -0.04891
F8 0.16595 0.00067 0.10445
F9 -0.12418 -0.02657 -0.06192
F10 -0.13752 0.03395 0.11513
F11 -0.14542 0.05488 0.14563
F12 0.04009 0.01631 -0.05540
F13 0.15067 -0.00527 0.12493
F14 -0.15900 0.01413 -0.14824
F15 0.17398 0.04788 -0.12192
F16 0.19815 -0.05884 -0.14686
F17 0.10901 0.00620 0.06585
F18 -0.03862 -0.04122 0.06292
F19 -0.05461 0.05418 -0.00104
F20 0.00760 -0.05027 -0.01718
F21 -0.02886 0.03540 -0.02272
F22 -0.05182 0.04575 0.01729
F23 -0.04421 0.01788 0.04746
F24 0.00426 0.00938 -0.05820
F25 -0.12065 -0.01479 0.08627
F26 -0.12560 0.00931 -0.07830
F27 0.11635 0.00085 0.11427
F28 -0.05903 -0.00468 0.16068
F29 -0.09684 -0.00566 -0.04098
F30 -0.12211 0.00911 0.08540
F31 -0.16403 -0.00098 -0.00501
F32 0.11940 0.01469 0.04362
F33 -0.03714 0.03091 0.05677
F34 -0.06505 0.00038 0.00790
F35 0.15656 -0.04929 -0.16525
F36 0.07459 0.00615 -0.06324
Na1 0.04967 -0.02733 -0.07675
Na2 0.04207 0.01849 0.04339
Na3 0.03092 -0.01229 0.01284
Na4 -0.02246 -0.03600 0.02847
Na5 -0.01787 0.01273 0.04496
Na6 0.03256 0.00118 -0.00109
Na7 -0.02387 0.02357 -0.00841
Si1 0.09286 0.06134 0.10414
Si2 -0.20836 0.02143 0.02025
Si3 -0.07005 -0.00985 0.02677
Si4 -0.02675 -0.06660 -0.04415
Si5 0.15830 0.04451 -0.08944
Si6 -0.03555 -0.01077 -0.06215
K1 0.00199 -0.02051 -0.00244
K2 0.01035 -0.01784 -0.03320
K3 0.01487 0.02694 -0.03221

strain xz -2%
stress -0.0227 0.0006 -0.0685 0.0056 -1.3483 -0.0220
ε∞ 1.878007 1.876569 1.877580 -0.002048 -0.002861 0.004303
Li1 -0.01585 -0.04509 0.00070
Li2 0.01336 0.01446 0.03085
Li3 -0.01990 -0.03330 -0.00900
Li4 -0.05131 0.02396 0.03161
Li5 -0.00316 0.00476 -0.04726
Li6 -0.00575 0.04068 0.00639
Li7 -0.03518 0.07137 -0.03147
Li8 0.03412 -0.00378 0.04735
O1 0.13584 0.02955 -0.06865
O2 -0.17308 0.05508 -0.00721
O3 -0.07151 0.02223 -0.04544
F1 -0.08761 0.00813 -0.14464
F2 0.02851 -0.01153 -0.11458
F3 0.07512 -0.01404 0.15409
F4 -0.02724 -0.02194 0.05267
F5 -0.08308 0.00640 0.11920
F6 0.10545 -0.01185 0.15728
F7 -0.04910 0.02525 0.04934
F8 -0.16962 -0.00272 -0.11351
F9 0.12716 0.02917 0.06654
F10 0.12988 -0.02839 -0.11281
F11 0.13418 -0.04991 -0.13460
F12 -0.04079 -0.01365 0.05760
F13 -0.16335 0.00809 -0.13697
F14 0.17776 -0.01515 0.16812
F15 -0.16415 -0.04069 0.11213
F16 -0.18659 0.05161 0.13227
F17 -0.11343 -0.00598 -0.07105
F18 0.03772 0.04192 -0.06381
F19 0.05188 -0.05376 0.01017
F20 -0.00572 0.04713 0.01674
F21 0.03302 -0.03687 0.02819
F22 0.04791 -0.04587 -0.01909
F23 0.04415 -0.01801 -0.04322
F24 -0.00220 -0.00808 0.05460
F25 0.11329 0.00928 -0.07910
F26 0.13505 -0.01278 0.08762
F27 -0.12825 0.00193 -0.12960
F28 0.04852 0.00959 -0.16174
F29 0.09878 0.00555 0.04568
F30 0.11515 -0.00464 -0.07640
F31 0.16792 0.00294 0.01019
F32 -0.12565 -0.01713 -0.04986
F33 0.03297 -0.03124 -0.05485
F34 0.06670 -0.00126 -0.00174
F35 -0.14727 0.04166 0.15253
F36 -0.06965 -0.00653 0.06300
Na1 -0.04613 0.02762 0.07178
Na2 -0.04380 -0.01895 -0.04873
Na3 -0.03231 0.01238 -0.01385
Na4 0.02240 0.03140 -0.02451
Na5 0.01733 -0.01278 -0.04426
Na6 -0.03209 -0.00498 -0.00401
Na7 0.02678 -0.02436 0.01092
Si1 -0.09030 -0.05982 -0.10667
Si2 0.20784 -0.01974 -0.01347
Si3 0.06979 0.00348 -0.02264
Si4 0.03205 0.06338 0.04515
Si5 -0.15644 -0.03869 0.07903
Si6 0.03523 0.00931 0.06869
K1 -0.00570 0.02154 0.00048
K2 -0.00948 0.02185 0.03404
K3 -0.01026 -0.02818 0.02974

strain xy +2%
stress -0.0125 0.0098 -0.0371 -0.0142 0.0261 1.3109
ε∞ 1.878466 1.876868 1.877505 -0.002260 0.000898 0.008041
Li1 0.05804 -0.00675 0.05534
Li2 0.00058 -0.03435 -0.01192
Li3 0.00507 0.00321 0.02155
Li4 0.00183 0.05132 -0.01244
Li5 0.01066 0.07866 -0.01710
Li6 0.04894 0.03437 -0.04335
Li7 -0.00070 -0.01827 -0.07835
Li8 0.03259 0.01126 -0.01069
O1 -0.11469 -0.06640 -0.01556
O2 -0.03314 0.00439 -0.04462
O3 -0.09243 -0.03163 -0.03207
F1 0.06541 0.14247 -0.01099
F2 0.09940 0.11053 0.01164
F3 0.13891 -0.15586 0.01687
F4 -0.16278 -0.04236 0.01671
F5 -0.03236 -0.13147 -0.01133
F6 -0.01629 -0.14011 0.00957
F7 0.16061 -0.08107 -0.03232
F8 0.02463 0.04608 0.01591
F9 -0.09991 -0.05390 -0.02599
F10 -0.14229 0.12063 0.04295
F11 -0.08074 0.11416 0.04431
F12 -0.14847 -0.05758 -0.00153
F13 -0.04083 0.07147 -0.01381
F14 -0.00189 -0.11983 0.01207
F15 -0.09881 -0.10682 0.04219
F16 0.12467 -0.12329 -0.05526
F17 -0.10019 0.04536 0.00403
F18 0.15090 0.12135 -0.03834
F19 0.00997 -0.02875 0.05922
F20 -0.02169 0.04885 -0.05390
F21 -0.06379 0.01306 0.05077
F22 0.00173 -0.02547 0.04008
F23 0.00027 0.02711 0.01792
F24 -0.02057 -0.06497 0.01251
F25 0.06528 0.07992 -0.00764
F26 0.04471 -0.05015 0.00429
F27 -0.04508 0.07769 -0.01359
F28 -0.09486 0.12201 -0.00689
F29 0.11409 -0.02234 -0.00052
F30 -0.07041 0.08518 0.02086
F31 0.00120 -0.01943 -0.01321
F32 0.08168 -0.02035 0.01195
F33 -0.16908 0.10103 0.01377
F34 0.13260 0.02031 0.02209
F35 0.10181 -0.12034 -0.04282
F36 0.13327 -0.09105 -0.02107
Na1 -0.00534 -0.01551 -0.02417
Na2 0.00684 0.03125 0.01105
Na3 -0.02924 -0.01080 -0.01792
Na4 -0.00812 0.02282 -0.02372
Na5 -0.03002 0.03080 0.01194
Na6 0.00051 -0.05074 0.00061
Na7 0.02346 -0.00352 0.00335
Si1 0.11645 0.04463 0.07589
Si2 -0.09668 0.04723 0.01885
Si3 0.06740 -0.07678 -0.00639
Si4 0.12665 0.09241 -0.03911
Si5 -0.07551 -0.03694 0.06489
Si6 -0.04940 -0.00848 -0.00960
K1 0.02980 -0.01799 -0.01543
K2 0.01042 -0.00195 -0.01015
K3 -0.04525 0.03571 0.02862

strain xy -2%
stress -0.0433 -0.0824 0.0109 0.0184 -0.0212 -1.3124
ε∞ 1.877666 1.876150 1.877779 -0.002103 0.000683 0.000940
Li1 -0.06161 0.00750 -0.05461
Li2 -0.00093 0.03424 0.01087
Li3 -0.00429 -0.00036 -0.02539
Li4 -0.00470 -0.05398 0.01243
Li5 -0.01390 -0.07512 0.01808
Li6 -0.05256 -0.03461 0.04332
Li7 0.00296 0.01720 0.07744
Li8 -0.03386 -0.01370 0.00868
O1 0.13109 0.08509 0.01664
O2 0.02518 0.00033 0.03652
O3 0.10193 0.03875 0.04007
F1 -0.07326 -0.14933 0.00769
F2 -0.11455 -0.12377 -0.00688
F3 -0.12449 0.14279 -0.01211
F4 0.16775 0.05749 -0.01771
F5 0.03653 0.13353 0.00833
F6 0.02205 0.14401 -0.00858
F7 -0.15222 0.07225 0.03321
F8 -0.02512 -0.04746 -0.01453
F9 0.10213 0.06019 0.02640
F10 0.13053 -0.11016 -0.03894
F11 0.07568 -0.10688 -0.04138
F12 0.15206 0.06523 0.00051
F13 0.03781 -0.06826 0.01252
F14 0.00347 0.11660 -0.00968
F15 0.10716 0.11560 -0.04969
F16 -0.12266 0.12120 0.05208
F17 0.09941 -0.04176 -0.00629
F18 -0.15490 -0.13392 0.04040
F19 -0.00987 0.02942 -0.05737
F20 0.01997 -0.04917 0.05218
F21 0.06241 -0.01183 -0.05069
F22 -0.00107 0.02409 -0.03907
F23 0.00177 -0.02613 -0.01565
F24 0.02465 0.06425 -0.01206
F25 -0.06961 -0.08704 0.01133
F26 -0.04039 0.04703 -0.00194
F27 0.04390 -0.07269 0.01584
F28 0.08375 -0.11823 0.01211
F29 -0.11419 0.01663 0.00040
F30 0.06732 -0.08415 -0.01832
F31 -0.00360 0.01763 0.01018
F32 -0.08202 0.01628 -0.01450
F33 0.16498 -0.09405 -0.01377
F34 -0.13658 -0.02530 -0.01867
F35 -0.09752 0.11144 0.04025
F36 -0.12850 0.08135 0.02002
Na1 0.00518 0.01561 0.02435
Na2 -0.00503 -0.03380 -0.00937
Na3 0.02808 0.01432 0.01665
Na4 0.01151 -0.02036 0.02270
Na5 0.03044 -0.03026 -0.01367
Na6 0.00562 0.05095 -0.00055
Na7 -0.02066 0.00401 -0.00171
Si1 -0.11751 -0.04937 -0.08217
Si2 0.09112 -0.04817 -0.01990
Si3 -0.06273 0.07232 0.01283
Si4 -0.13436 -0.10238 0.03814
Si5 0.07718 0.04159 -0.07253
Si6 0.04600 0.00716 0.00863
K1 -0.02841 0.01441 0.01894
K2 -0.00953 0.00491 0.00888
K3 0.04085 -0.03320 -0.03091
```

For the strain xx, ε∞ xx has the slope (1.878008 − 1.878042)/0.02 = -0.0017. The slope of the inverse is −ε∞⁻¹ (slope) ε∞⁻¹. Here and for the indices, ε∞ is the unstrained one of the permittivity's run, from a mesh of 3×2×2, whose xx, yy, zz, yz, xz and xy are 1.8779, 1.8763, 1.8775, -0.0022, 0.0008, 0.0045. With the light's pairs xx, yy, zz, yz, xz and xy as rows and the strains as columns, and averaged over the symmetry, p with the atoms held is:

```
 0.001   0.104   0.102  -0.003  -0.001  -0.005
 0.106   0.002   0.108  -0.001   0.001  -0.005
 0.102   0.108   0.014  -0.001  -0.001   0.002
-0.001  -0.001   0.001  -0.049   0.002   0.001
 0.000   0.001  -0.002   0.002  -0.052  -0.002
-0.005  -0.004   0.002   0.001  -0.003  -0.050
```

The strain's forces shift the atoms by the inverse of the force constants times those forces, and the Raman tensors turn the shifts into a further change of ε∞, 4π/V times their product. That adds:

```
 0.190   0.083   0.087   0.004   0.000  -0.002
 0.091   0.151   0.082  -0.003  -0.004   0.003
 0.097   0.086   0.140   0.005   0.001   0.000
 0.003  -0.003   0.009   0.037  -0.003  -0.002
 0.000  -0.001   0.006  -0.001   0.047  -0.001
 0.004   0.003   0.001  -0.003  -0.002   0.041
```

So the whole tensor is:

```
 0.190   0.186   0.189   0.001   0.000  -0.008
 0.197   0.153   0.190  -0.004  -0.003  -0.002
 0.199   0.194   0.154   0.004   0.000   0.002
 0.002  -0.004   0.010  -0.011   0.000  -0.001
 0.001   0.001   0.004   0.001  -0.004  -0.003
-0.001  -0.001   0.003  -0.002  -0.005  -0.010
```

The strain yy was repeated from a mesh of 4×3×3, which returned these values of ε∞ for its two senses:

```
1.874363 1.876422 1.873824 -0.002127 0.000730 0.004603
1.881676 1.876578 1.881443 -0.002231 0.000833 0.004333
```

Its largest entry is p₃₁ = 0.199. The tests of the frequencies move the ions' part by up to 0.0046, and the Raman tensors' error by up to 0.0003. That repeat moves its column by up to 0.0001. In quadrature, and rounded up, that is ±0.005. The cutoff and the size of the strains weren't tested.

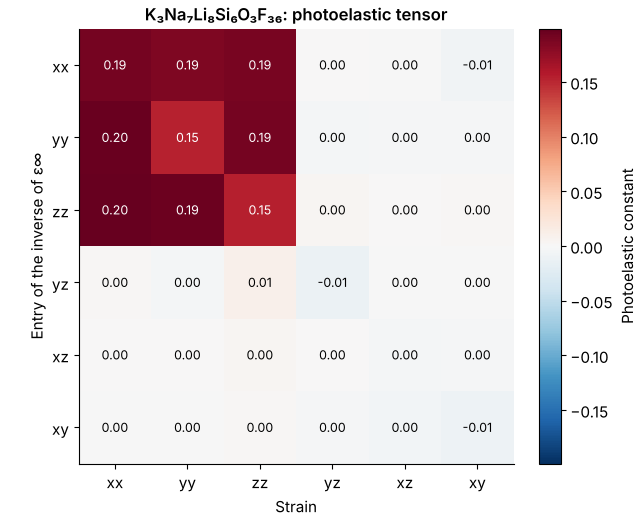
The photoelastic constants of ordering F1-1 (P1), with the atoms free: the change of each entry of the inverse of ε∞ for each strain.

The same stresses and forces give the elastic constants in GPa, with the atoms free:

```
56.1  28.1  24.4  -1.4   2.3   3.7
28.1  68.5  26.7   3.1   2.6   0.9
24.4  26.7  72.7  -3.2   0.1   0.0
-1.4   3.1  -3.2  19.4   0.5   2.0
 2.3   2.6   0.1   0.5  12.8   1.6
 3.7   0.9   0.0   2.0   1.6  16.1
```

Their inverse gives the strains for a pressure of 1 GPa as -1.1390, -0.7175, -0.7363, -0.1283, 0.3244, 0.2902%. Through p, ε∞ then changes by 0.01736, 0.01672 and 0.01690 along x, y and z, and over 2n that is 0.00633, 0.00610 and 0.00617 in the index for each GPa.

Sound bends light in proportion to n⁶p²/ρv³. The density ρ is 2775 kg/m³, and the speed v of a compression along each axis, taken as √(C/ρ) with that axis's own constant, is 4497, 4967 and 5119 m/s. With the light's polarisation as rows and the sound's direction as columns, the figures in 10⁻¹⁵ s³/kg are:

```
0.95  0.68  0.64
1.01  0.46  0.64
1.04  0.74  0.42
```

That leaves out the coupling to shear waves along an axis of low symmetry.

The error bars are numerical, and rounded up. They leave out the functional's own error, which is usually the larger, and all effects of temperature.

These are this log's own runs. The modes and the unstrained crystal's tensors are from those of the earlier logs, whose wall times name their builds.

```
Our DFT code, r²SCAN+rVV10, the stress and forces of a strained cell: 63 atoms (P1 at rest), 4×3×3 k-points, 500 eV, 22 s (median of 12 runs) on one NVIDIA H100 GPU
Our DFT code, r²SCAN, ε∞ of a strained cell: 63 atoms (P1 at rest), 3×2×2 k-points, 500 eV, 67 s (median of 12 runs) on one NVIDIA H100 GPU; the unmoved cell's ε∞ took 5 s, but in a newer build
Our DFT code, r²SCAN, ε∞ of a strained cell, from a finer mesh: 63 atoms (P1 at rest), 4×3×3 k-points, 500 eV, 166 s (median of 2 runs) on one NVIDIA H100 GPU
```
